# Phonon polaritons: MnSnOF6, polymorph S3

The nominal charges in MnSnOF6 are Mn +4, Sn +4, O -2 and F -1.

The modes are from r²SCAN+rVV10 with a Hubbard U of 2.57 eV on Mn, and the response to a field from HSE06, in our DFT code. The log of the vibrations tells of the spins and the U.

Light and a polar vibration of the same frequency mix into a phonon polariton. Its wave vector is k = 2πν√ε(ν), where ε(ν) is ε∞ plus each mode's S/(ν₀² − ν²). The strengths S follow from the Born charges and the modes, and are printed in the log of the infrared spectrum.

With ε∞ of 2.146, 2.102 and 2.171 along x, y and z, and without damping, these give the following. A dash marks a negative permittivity, at which no wave travels. Only the diagonal is used, which is approximate in a crystal of this low symmetry.

| cm⁻¹ | ε xx | ε yy | ε zz | k/2π along x, y, z's fields (cm⁻¹) |
| --- | --- | --- | --- | --- |
| 25.4 | 5.75 | 5.51 | 5.72 | 61 60 61 |
| 50.4 | 7.23 | 5.85 | 6.04 | 136 122 124 |
| 75.4 | 132.08 | 9.86 | 7.66 | 867 237 209 |
| 100.4 | 2.91 | -8.59 | 7.12 | 171 – 268 |
| 125.4 | 7.56 | 4.42 | 8.87 | 345 264 374 |
| 150.4 | 10.90 | 6.27 | 11.64 | 497 377 513 |
| 175.4 | 17.37 | 26.50 | 559.60 | 731 903 4149 |
| 200.4 | -8.74 | -10.80 | -2.61 | – – – |
| 225.4 | 10.06 | -3.08 | 13.06 | 715 – 815 |
| 250.4 | 1.83 | -0.57 | 2.23 | 339 – 374 |
| 275.4 | -1.56 | 0.28 | 0.51 | – 145 196 |
| 300.4 | 4.99 | 0.59 | 17.04 | 671 232 1240 |
| 325.4 | 0.74 | 1.50 | 0.25 | 280 398 161 |
| 350.4 | 1.46 | 1.87 | 1.22 | 424 479 386 |
| 375.4 | 1.88 | 2.16 | 1.73 | 515 551 494 |
| 400.4 | 2.20 | 2.42 | 2.11 | 593 623 581 |
| 425.4 | 2.49 | 2.70 | 2.45 | 671 699 665 |
| 450.4 | 2.82 | 3.03 | 2.81 | 756 784 754 |
| 475.4 | 3.23 | 3.50 | 3.26 | 854 889 858 |
| 500.4 | 3.83 | 4.26 | 3.94 | 979 1033 993 |
| 525.4 | 5.27 | 6.20 | 5.39 | 1206 1308 1220 |
| 550.4 | 12.13 | 14.99 | 11.19 | 1917 2131 1841 |
| 575.4 | -11.92 | -7.38 | -18.37 | – – – |
| 600.4 | -1.75 | -1.56 | -2.51 | – – – |
| 625.4 | -0.20 | -0.35 | -0.58 | – – – |
| 650.4 | 0.45 | 0.36 | 0.21 | 438 391 297 |
| 675.4 | 0.82 | 0.73 | 0.64 | 612 579 541 |
| 700.4 | 1.06 | 0.98 | 0.92 | 720 692 670 |
| 725.4 | 1.22 | 1.15 | 1.11 | 802 776 763 |
| 750.4 | 1.34 | 1.27 | 1.25 | 870 846 839 |
| 775.4 | 1.44 | 1.37 | 1.36 | 931 908 904 |
| 800.4 | 1.52 | 1.45 | 1.45 | 986 964 963 |
| 825.4 | 1.58 | 1.51 | 1.52 | 1037 1016 1018 |
| 850.4 | 1.63 | 1.57 | 1.58 | 1086 1065 1069 |
| 875.4 | 1.68 | 1.61 | 1.63 | 1133 1112 1118 |
| 900.4 | 1.71 | 1.65 | 1.67 | 1179 1158 1165 |
| 925.4 | 1.75 | 1.69 | 1.71 | 1223 1203 1211 |
| 950.4 | 1.78 | 1.72 | 1.75 | 1266 1246 1256 |
| 975.4 | 1.80 | 1.75 | 1.77 | 1309 1289 1299 |
| 1000.4 | 1.82 | 1.77 | 1.80 | 1351 1330 1342 |
| 1025.4 | 1.84 | 1.79 | 1.82 | 1393 1372 1385 |
| 1050.4 | 1.86 | 1.81 | 1.85 | 1434 1413 1427 |
| 1075.4 | 1.88 | 1.83 | 1.86 | 1474 1453 1468 |
| 1100.4 | 1.89 | 1.84 | 1.88 | 1514 1493 1509 |
| 1125.4 | 1.91 | 1.86 | 1.90 | 1554 1533 1550 |
| 1150.4 | 1.92 | 1.87 | 1.91 | 1594 1573 1590 |
| 1175.4 | 1.93 | 1.88 | 1.92 | 1634 1612 1631 |
| 1200.4 | 1.94 | 1.89 | 1.94 | 1673 1651 1671 |
| 1225.4 | 1.95 | 1.90 | 1.95 | 1712 1690 1710 |
| 1250.4 | 1.96 | 1.91 | 1.96 | 1751 1728 1750 |
| 1275.4 | 1.97 | 1.92 | 1.97 | 1790 1767 1789 |
| 1300.4 | 1.98 | 1.93 | 1.98 | 1829 1805 1828 |
| 1325.4 | 1.98 | 1.94 | 1.99 | 1867 1844 1867 |
| 1350.4 | 1.99 | 1.94 | 1.99 | 1906 1882 1906 |
| 1375.4 | 2.00 | 1.95 | 2.00 | 1944 1920 1945 |
| 1400.4 | 2.00 | 1.95 | 2.01 | 1982 1958 1984 |
| 1425.4 | 2.01 | 1.96 | 2.01 | 2021 1996 2023 |
| 1450.4 | 2.01 | 1.97 | 2.02 | 2059 2034 2061 |
| 1475.4 | 2.02 | 1.97 | 2.03 | 2097 2072 2100 |
| 1500.4 | 2.02 | 1.98 | 2.03 | 2135 2109 2138 |
| 1525.4 | 2.03 | 1.98 | 2.04 | 2173 2147 2176 |
| 1550.4 | 2.03 | 1.99 | 2.04 | 2210 2184 2215 |
| 1575.4 | 2.04 | 1.99 | 2.04 | 2248 2222 2253 |
| 1600.4 | 2.04 | 1.98 | 2.05 | 2286 2250 2291 |
| 1625.4 | 2.04 | 2.00 | 2.05 | 2324 2296 2329 |
| 1650.4 | 2.05 | 2.00 | 2.06 | 2361 2334 2367 |
| 1675.4 | 2.05 | 2.00 | 2.06 | 2399 2371 2405 |
| 1700.4 | 2.05 | 2.01 | 2.06 | 2437 2408 2443 |
| 1725.4 | 2.06 | 2.01 | 2.07 | 2474 2446 2481 |
| 1750.4 | 2.06 | 2.01 | 2.07 | 2512 2483 2519 |
| 1775.4 | 2.06 | 2.01 | 2.07 | 2549 2520 2557 |
| 1800.4 | 2.06 | 2.02 | 2.08 | 2587 2557 2594 |
| 1825.4 | 2.07 | 2.02 | 2.08 | 2624 2594 2632 |
| 1850.4 | 2.07 | 2.02 | 2.08 | 2662 2631 2670 |
| 1875.4 | 2.07 | 2.02 | 2.08 | 2699 2668 2708 |
| 1900.4 | 2.07 | 2.03 | 2.09 | 2736 2705 2745 |
| 1925.4 | 2.08 | 2.03 | 2.09 | 2774 2742 2783 |
| 1950.4 | 2.08 | 2.03 | 2.09 | 2811 2779 2821 |
| 1975.4 | 2.08 | 2.03 | 2.09 | 2848 2816 2858 |

Where some of the whole tensor's principal values are negative and others positive the crystal is hyperbolic, and guides light on cones. These are the ranges over which the number of negative values stays the same, leaving out those narrower than 3 cm⁻¹:

| From (cm⁻¹) | To (cm⁻¹) | Signs |
| --- | --- | --- |
| 181 | 192 | one principal value negative |
| 195 | 203 | all three negative |
| 203 | 207 | two negative |
| 208 | 224 | two negative |
| 228 | 236 | two negative |
| 237 | 241 | two negative |
| 245 | 254 | one principal value negative |
| 262 | 266 | two negative |
| 275 | 283 | one principal value negative |
| 287 | 292 | two negative |
| 292 | 295 | one principal value negative |
| 301 | 327 | one principal value negative |
| 562 | 570 | two negative |
| 570 | 615 | all three negative |
| 618 | 630 | all three negative |
| 630 | 634 | two negative |
| 638 | 643 | one principal value negative |

A flat face binds a surface polariton near where ε rises through −1, and a small sphere resonates where it rises through −2. Taking each axis as if it were isotropic, and leaving out crossings that lie within 1 cm⁻¹ of a mode with strength along that axis:

| Axis | ε = −1 (cm⁻¹) | ε = −2 (cm⁻¹) |
| --- | --- | --- |
| x | 62, 66, 77, 157, 174, 178, 214, 232, 276, 296, 307, 567, 609 | 157, 174, 178, 211, 230, 294, 304, 566, 598 |
| y | 101, 143, 175, 180, 203, 248, 265, 297, 607, 620 | 142, 174, 180, 203, 231, 246, 264, 596 |
| z | 204, 222, 235, 265, 293, 313, 564 | 202, 222, 233, 265, 292, 309, 564, 605 |

With a break of under 0.5 cm⁻¹ taken as none, the widest band in which ε is under −1 is 569.5–609.2 cm⁻¹ along x, 560.1–607.3 cm⁻¹ along y and 569.5–615.3 cm⁻¹ along z. Such a band can end within 1 cm⁻¹ of a mode, and so at a crossing that the table leaves out.

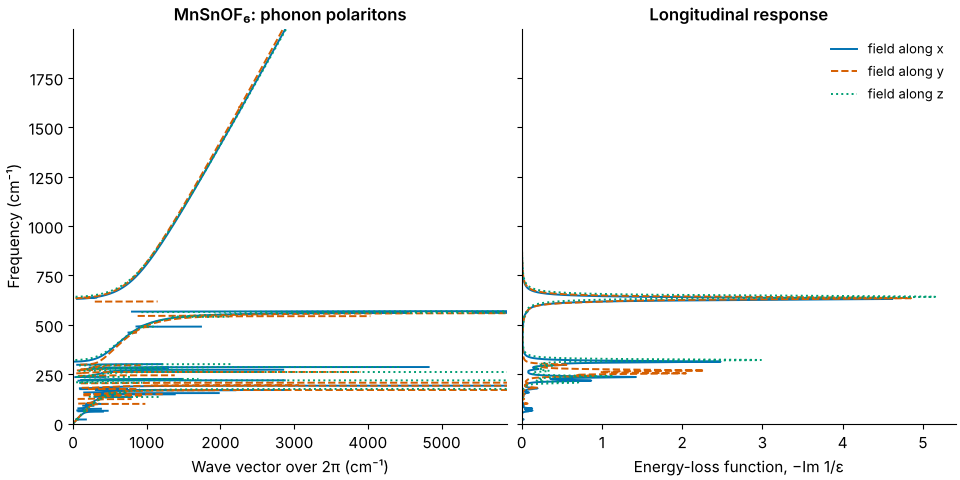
Left: the dispersion of light in polymorph S3 of MnSnOF6, without damping, for a field along each Cartesian axis. No wave travels where a curve is missing. Right: the energy-loss function with the assumed widths, which peaks at the longitudinal frequencies.

The widest ranges over which it is hyperbolic without a break, on a grid with steps of 0.33 cm⁻¹, are 273–299, 228–254 and 301–327 cm⁻¹.
